# Photoelasticity: Eu3Nb4CrO16, polymorph S1

The nominal charges in Eu3Nb4CrO16 are Eu +3, Nb +5, Cr +3 and O -2.

The modes are from r²SCAN+rVV10 with a Hubbard U of 3.61 eV on Cr and 3.21 eV on Eu, and the response to a field from HSE06, in our DFT code. The log of the vibrations tells of the spins and the U.

A strain changes the refractive indices. The photoelastic tensor p is the slope of the inverse of ε∞ against the strain.

The relaxed cell was strained in each of the six ways, in both senses, with the atoms held at their fractional places. The stress in GPa, positive in tension, and the forces in eV/Å are from r²SCAN+rVV10 with a Hubbard U of 3.61 eV on Cr and 3.21 eV on Eu on a mesh of 7×6×2 k-points. ε∞ is from HSE06 on a mesh of 3×3×1. Shears are engineering strains, and tensors are listed as xx, yy, zz, yz, xz and xy. Our DFT code returned:

```
strain xx +1%
stress 3.7402 1.6617 1.6090 0.0000 0.1502 0.0000
ε∞ 4.846810 4.507977 4.671681 0.000000 0.141739 0.000000
O1 -0.15825 -0.01273 0.03241
O2 0.15867 0.01290 -0.03260
O3 0.15825 -0.01273 -0.03241
O4 -0.15867 0.01290 0.03260
O5 0.11012 -0.10610 0.07131
O6 -0.10709 0.10580 -0.07054
O7 -0.11012 -0.10610 -0.07131
O8 0.10709 0.10580 0.07054
O9 0.15869 -0.01289 -0.03262
O10 -0.15826 0.01259 0.03249
O11 -0.15869 -0.01289 0.03262
O12 0.15826 0.01259 -0.03249
O13 -0.11009 0.10602 -0.07144
O14 0.10711 -0.10578 0.07071
O15 0.11009 0.10602 0.07144
O16 -0.10711 -0.10578 -0.07071
O17 -0.14611 0.01956 0.02519
O18 0.11277 -0.00949 -0.06359
O19 0.14611 0.01956 -0.02519
O20 -0.11277 -0.00949 0.06359
O21 0.01150 -0.02279 0.07397
O22 -0.12535 0.11842 -0.04738
O23 -0.01150 -0.02279 -0.07397
O24 0.12535 0.11842 0.04738
O25 0.11277 0.00950 -0.06358
O26 -0.14606 -0.01965 0.02519
O27 -0.11277 0.00950 0.06358
O28 0.14606 -0.01965 -0.02519
O29 -0.01151 0.02278 -0.07398
O30 0.12535 -0.11833 0.04749
O31 0.01151 0.02278 0.07398
O32 -0.12535 -0.11833 -0.04749
Cr1 0.00000 0.01984 0.00000
Cr2 0.00000 -0.01984 0.00000
Nb1 0.00312 -0.09691 0.00076
Nb2 0.00313 0.09700 0.00051
Nb3 -0.00312 -0.09691 -0.00076
Nb4 -0.00313 0.09700 -0.00051
Nb5 -0.12972 -0.09565 -0.03188
Nb6 -0.12973 0.09565 -0.03193
Nb7 0.12972 -0.09565 0.03188
Nb8 0.12973 0.09565 0.03193
Eu1 0.00000 0.01994 0.00000
Eu2 0.01102 -0.01879 -0.00262
Eu3 0.00000 -0.02000 0.00000
Eu4 0.01081 0.01890 -0.00291
Eu5 -0.01102 -0.01879 0.00262
Eu6 -0.01081 0.01890 0.00291

strain xx -1%
stress -3.8474 -1.7865 -1.7263 0.0000 -0.1422 0.0000
ε∞ 4.774789 4.519189 4.687875 0.000000 0.126174 0.000000
O1 0.16393 0.01238 -0.03445
O2 -0.16404 -0.01219 0.03445
O3 -0.16393 0.01238 0.03445
O4 0.16404 -0.01219 -0.03445
O5 -0.11220 0.11105 -0.07467
O6 0.11074 -0.11073 0.07539
O7 0.11220 0.11105 0.07467
O8 -0.11074 -0.11073 -0.07539
O9 -0.16406 0.01219 0.03442
O10 0.16393 -0.01252 -0.03437
O11 0.16406 0.01219 -0.03442
O12 -0.16393 -0.01252 0.03437
O13 0.11218 -0.11113 0.07450
O14 -0.11071 0.11074 -0.07522
O15 -0.11218 -0.11113 -0.07450
O16 0.11071 0.11074 0.07522
O17 0.15141 -0.02138 -0.02794
O18 -0.11432 0.01013 0.06747
O19 -0.15141 -0.02138 0.02794
O20 0.11432 0.01013 -0.06747
O21 -0.01133 0.02341 -0.07783
O22 0.13143 -0.12550 0.05131
O23 0.01133 0.02341 0.07783
O24 -0.13143 -0.12550 -0.05131
O25 -0.11432 -0.01012 0.06747
O26 0.15146 0.02129 -0.02794
O27 0.11432 -0.01012 -0.06747
O28 -0.15146 0.02129 0.02794
O29 0.01133 -0.02341 0.07782
O30 -0.13144 0.12559 -0.05120
O31 -0.01133 -0.02341 -0.07782
O32 0.13144 0.12559 0.05120
Cr1 0.00000 -0.02237 0.00000
Cr2 0.00000 0.02237 0.00000
Nb1 -0.00232 0.10096 0.00055
Nb2 -0.00232 -0.10087 0.00030
Nb3 0.00232 0.10096 -0.00055
Nb4 0.00232 -0.10087 -0.00030
Nb5 0.13639 0.10004 0.03420
Nb6 0.13639 -0.10004 0.03415
Nb7 -0.13639 0.10004 -0.03420
Nb8 -0.13639 -0.10004 -0.03415
Eu1 0.00000 -0.02009 0.00000
Eu2 -0.01295 0.02148 0.00327
Eu3 0.00000 0.02006 0.00000
Eu4 -0.01315 -0.02135 0.00296
Eu5 0.01295 0.02148 -0.00327
Eu6 0.01315 -0.02135 -0.00296

strain yy +1%
stress 1.6701 3.3096 1.3833 0.0000 0.0682 0.0000
ε∞ 4.793667 4.529332 4.674746 0.000000 0.131325 0.000000
O1 -0.02949 -0.01201 0.01120
O2 0.02921 0.01151 -0.01161
O3 0.02949 -0.01201 -0.01120
O4 -0.02921 0.01151 0.01161
O5 0.09813 -0.19616 0.05542
O6 -0.09667 0.19652 -0.05515
O7 -0.09813 -0.19616 -0.05542
O8 0.09667 0.19652 0.05515
O9 0.02920 -0.01151 -0.01162
O10 -0.02950 0.01188 0.01129
O11 -0.02920 -0.01151 0.01162
O12 0.02950 0.01188 -0.01129
O13 -0.09814 0.19608 -0.05558
O14 0.09670 -0.19651 0.05533
O15 0.09814 0.19608 0.05558
O16 -0.09670 -0.19651 -0.05533
O17 -0.04279 0.03896 -0.00046
O18 0.00711 0.02229 -0.01025
O19 0.04279 0.03896 0.00046
O20 -0.00711 0.02229 0.01025
O21 0.03921 -0.04703 0.09532
O22 -0.13154 0.21668 -0.04618
O23 -0.03921 -0.04703 -0.09532
O24 0.13154 0.21668 0.04618
O25 0.00711 -0.02227 -0.01025
O26 -0.04273 -0.03905 -0.00046
O27 -0.00711 -0.02227 0.01025
O28 0.04273 -0.03905 0.00046
O29 -0.03921 0.04703 -0.09532
O30 0.13154 -0.21660 0.04629
O31 0.03921 0.04703 0.09532
O32 -0.13154 -0.21660 -0.04629
Cr1 0.00000 -0.03753 0.00000
Cr2 0.00000 0.03753 0.00000
Nb1 0.00081 -0.12150 -0.00014
Nb2 0.00081 0.12158 -0.00039
Nb3 -0.00081 -0.12150 0.00014
Nb4 -0.00081 0.12158 0.00039
Nb5 -0.09317 -0.11741 0.02029
Nb6 -0.09317 0.11742 0.02023
Nb7 0.09317 -0.11741 -0.02029
Nb8 0.09317 0.11742 -0.02023
Eu1 0.00000 -0.02814 0.00000
Eu2 -0.00705 0.03353 0.00575
Eu3 0.00000 0.02811 0.00000
Eu4 -0.00725 -0.03340 0.00545
Eu5 0.00705 0.03353 -0.00575
Eu6 0.00725 -0.03340 -0.00545

strain yy -1%
stress -1.7779 -3.4634 -1.4647 0.0000 -0.0883 0.0000
ε∞ 4.827349 4.497308 4.684328 0.000000 0.136539 0.000000
O1 0.02910 0.00657 -0.00925
O2 -0.02848 -0.00566 0.00947
O3 -0.02910 0.00657 0.00925
O4 0.02848 -0.00566 -0.00947
O5 -0.10080 0.19894 -0.05849
O6 0.10106 -0.19943 0.05977
O7 0.10080 0.19894 0.05849
O8 -0.10106 -0.19943 -0.05977
O9 -0.02849 0.00566 0.00945
O10 0.02910 -0.00670 -0.00918
O11 0.02849 0.00566 -0.00945
O12 -0.02910 -0.00670 0.00918
O13 0.10080 -0.19902 0.05834
O14 -0.10102 0.19945 -0.05959
O15 -0.10080 -0.19902 -0.05834
O16 0.10102 0.19945 0.05959
O17 0.04380 -0.04499 0.00215
O18 -0.00675 -0.01733 0.00610
O19 -0.04380 -0.04499 -0.00215
O20 0.00675 -0.01733 -0.00610
O21 -0.03910 0.04441 -0.10122
O22 0.13988 -0.22188 0.05095
O23 0.03910 0.04441 0.10122
O24 -0.13988 -0.22188 -0.05095
O25 -0.00676 0.01735 0.00610
O26 0.04385 0.04491 0.00215
O27 0.00676 0.01735 -0.00610
O28 -0.04385 0.04491 -0.00215
O29 0.03910 -0.04441 0.10121
O30 -0.13989 0.22196 -0.05085
O31 -0.03910 -0.04441 -0.10121
O32 0.13989 0.22196 0.05085
Cr1 0.00000 0.04195 0.00000
Cr2 0.00000 -0.04194 0.00000
Nb1 0.00017 0.12658 0.00155
Nb2 0.00018 -0.12649 0.00130
Nb3 -0.00017 0.12658 -0.00155
Nb4 -0.00018 -0.12649 -0.00130
Nb5 0.10049 0.11700 -0.02061
Nb6 0.10049 -0.11700 -0.02065
Nb7 -0.10049 0.11700 0.02061
Nb8 -0.10049 -0.11700 0.02065
Eu1 0.00000 0.03165 0.00000
Eu2 0.00638 -0.03469 -0.00560
Eu3 0.00000 -0.03168 0.00000
Eu4 0.00618 0.03480 -0.00589
Eu5 -0.00638 -0.03469 0.00560
Eu6 -0.00618 0.03480 0.00589

strain zz +1%
stress 1.6125 1.3794 3.5786 0.0000 0.0429 0.0000
ε∞ 4.795329 4.507052 4.703484 0.000000 0.130714 0.000000
O1 -0.03799 -0.04022 0.07339
O2 0.03712 0.04078 -0.07325
O3 0.03799 -0.04022 -0.07339
O4 -0.03712 0.04078 0.07325
O5 0.03866 -0.06740 0.04456
O6 -0.03638 0.06778 -0.04389
O7 -0.03866 -0.06740 -0.04456
O8 0.03638 0.06778 0.04389
O9 0.03710 -0.04077 -0.07326
O10 -0.03799 0.04009 0.07347
O11 -0.03710 -0.04077 0.07326
O12 0.03799 0.04009 -0.07347
O13 -0.03868 0.06732 -0.04472
O14 0.03641 -0.06777 0.04407
O15 0.03868 0.06732 0.04472
O16 -0.03641 -0.06777 -0.04407
O17 -0.04225 -0.03410 0.04302
O18 0.07518 0.02938 -0.08666
O19 0.04225 -0.03410 -0.04302
O20 -0.07518 0.02938 0.08666
O21 0.05155 -0.07530 0.04598
O22 -0.01820 0.05385 -0.02908
O23 -0.05155 -0.07530 -0.04598
O24 0.01820 0.05385 0.02908
O25 0.07518 -0.02936 -0.08666
O26 -0.04219 0.03401 0.04302
O27 -0.07518 -0.02936 0.08666
O28 0.04219 0.03401 -0.04302
O29 -0.05155 0.07529 -0.04598
O30 0.01820 -0.05376 0.02920
O31 0.05155 0.07529 0.04598
O32 -0.01820 -0.05376 -0.02920
Cr1 0.00000 -0.00547 0.00000
Cr2 0.00000 0.00547 0.00000
Nb1 0.00014 0.00249 0.00014
Nb2 0.00015 -0.00241 -0.00011
Nb3 -0.00014 0.00249 -0.00014
Nb4 -0.00015 -0.00241 0.00011
Nb5 0.06780 0.03927 -0.01035
Nb6 0.06780 -0.03927 -0.01040
Nb7 -0.06780 0.03927 0.01035
Nb8 -0.06780 -0.03927 0.01040
Eu1 0.00000 -0.00135 0.00000
Eu2 -0.00270 -0.00116 0.00070
Eu3 0.00000 0.00131 0.00000
Eu4 -0.00290 0.00128 0.00040
Eu5 0.00270 -0.00116 -0.00070
Eu6 0.00290 0.00128 -0.00040

strain zz -1%
stress -1.7753 -1.5250 -3.8045 0.0000 -0.0472 0.0000
ε∞ 4.825848 4.519853 4.656022 0.000000 0.137137 0.000000
O1 0.03934 0.04125 -0.07301
O2 -0.00313 -0.00603 0.00434
O3 -0.03934 0.04125 0.07301
O4 0.00313 -0.00603 -0.00434
O5 -0.05005 -0.00320 -0.02120
O6 0.03396 -0.06997 0.04214
O7 0.05005 -0.00320 0.02120
O8 -0.03396 -0.06997 -0.04214
O9 -0.01184 -0.01435 0.05505
O10 0.04119 -0.03907 -0.07289
O11 0.01184 -0.01435 -0.05505
O12 -0.04119 -0.03907 0.07289
O13 0.04353 -0.04156 0.00786
O14 -0.03231 0.07088 -0.04082
O15 -0.04353 -0.04156 -0.00786
O16 0.03231 0.07088 0.04082
O17 0.04722 0.03507 -0.04502
O18 -0.08524 -0.03055 0.09925
O19 -0.04722 0.03507 0.04502
O20 0.08524 -0.03055 -0.09925
O21 -0.04888 0.07915 -0.03550
O22 0.01722 -0.05587 0.02585
O23 0.04888 0.07915 0.03550
O24 -0.01722 -0.05587 -0.02585
O25 -0.08523 0.03058 0.09927
O26 0.04745 -0.03513 -0.04513
O27 0.08523 0.03058 -0.09927
O28 -0.04745 -0.03513 0.04513
O29 0.04889 -0.07916 0.03551
O30 -0.01727 0.05576 -0.02596
O31 -0.04889 -0.07916 -0.03551
O32 0.01727 0.05576 0.02596
Cr1 0.00000 0.00975 0.00000
Cr2 0.00000 -0.00975 0.00000
Nb1 -0.00361 -0.00044 -0.01103
Nb2 -0.01507 -0.01874 -0.00644
Nb3 0.00361 -0.00044 0.01103
Nb4 0.01507 -0.01874 0.00644
Nb5 -0.07258 -0.04750 0.02007
Nb6 -0.07256 0.04749 0.01992
Nb7 0.07258 -0.04750 -0.02007
Nb8 0.07256 0.04749 -0.01992
Eu1 0.00000 0.02242 0.00000
Eu2 0.00196 0.00026 -0.00025
Eu3 0.00000 0.13930 0.00000
Eu4 0.00157 0.00027 0.00062
Eu5 -0.00196 0.00026 0.00025
Eu6 -0.00157 0.00027 -0.00062

strain yz +2%
stress -0.0584 -0.0769 -0.0912 2.2098 -0.0121 0.3942
ε∞ 4.809679 4.511776 4.677671 -0.008644 0.133741 0.011550
O1 0.07831 -0.01447 0.00080
O2 -0.07898 0.01277 -0.00101
O3 0.07538 0.01409 0.00155
O4 -0.07655 -0.01176 -0.00151
O5 -0.12108 0.09797 -0.07376
O6 0.12247 -0.09690 0.07546
O7 -0.11740 -0.08657 -0.07107
O8 0.11729 0.08516 0.07127
O9 0.07653 0.01176 0.00149
O10 -0.07540 -0.01423 -0.00147
O11 0.07900 -0.01277 0.00101
O12 -0.07832 0.01434 -0.00088
O13 0.12105 -0.09802 0.07361
O14 -0.12245 0.09691 -0.07528
O15 0.11741 0.08645 0.07125
O16 -0.11733 -0.08514 -0.07144
O17 0.05641 -0.02384 0.01341
O18 -0.07583 0.06482 -0.00229
O19 0.05161 0.01992 0.01555
O20 -0.07556 -0.05944 0.00456
O21 -0.11197 0.12727 -0.07423
O22 0.12156 -0.08689 0.08053
O23 -0.10384 -0.12207 -0.06242
O24 0.11719 0.07802 0.07747
O25 0.07557 0.05946 -0.00455
O26 -0.05155 -0.02001 -0.01555
O27 0.07584 -0.06481 0.00229
O28 -0.05646 0.02376 -0.01341
O29 0.11197 -0.12728 0.07423
O30 -0.12156 0.08697 -0.08042
O31 0.10385 0.12208 0.06243
O32 -0.11718 -0.07793 -0.07758
Cr1 0.00745 0.00561 -0.01459
Cr2 -0.00745 -0.00560 0.01459
Nb1 -0.31975 -0.00379 0.07528
Nb2 0.32080 0.00073 -0.07413
Nb3 -0.32079 -0.00064 0.07387
Nb4 0.31975 0.00387 -0.07504
Nb5 -0.28552 0.06025 0.05193
Nb6 0.28413 0.06975 -0.06183
Nb7 -0.28415 -0.06975 0.06178
Nb8 0.28551 -0.06025 -0.05188
Eu1 -0.05338 -0.00006 -0.02122
Eu2 0.04715 0.00967 0.02635
Eu3 0.05340 0.00004 0.02121
Eu4 -0.04881 0.00711 -0.02583
Eu5 0.04862 -0.00698 0.02555
Eu6 -0.04694 -0.00956 -0.02605

strain yz -2%
stress -0.0584 -0.0769 -0.0912 -2.2098 -0.0121 -0.3942
ε∞ 4.809679 4.511776 4.677671 0.008644 0.133740 -0.011550
O1 -0.07538 0.01409 -0.00155
O2 0.07655 -0.01176 0.00151
O3 -0.07831 -0.01447 -0.00080
O4 0.07898 0.01277 0.00101
O5 0.11741 -0.08657 0.07107
O6 -0.11729 0.08516 -0.07127
O7 0.12108 0.09797 0.07376
O8 -0.12248 -0.09690 -0.07546
O9 -0.07900 -0.01277 -0.00101
O10 0.07832 0.01434 0.00088
O11 -0.07653 0.01176 -0.00149
O12 0.07540 -0.01423 0.00147
O13 -0.11741 0.08645 -0.07125
O14 0.11733 -0.08514 0.07144
O15 -0.12105 -0.09802 -0.07361
O16 0.12245 0.09691 0.07528
O17 -0.05161 0.01992 -0.01555
O18 0.07556 -0.05944 -0.00456
O19 -0.05641 -0.02384 -0.01341
O20 0.07583 0.06482 0.00229
O21 0.10384 -0.12207 0.06243
O22 -0.11719 0.07802 -0.07747
O23 0.11197 0.12727 0.07423
O24 -0.12156 -0.08689 -0.08053
O25 -0.07584 -0.06481 -0.00229
O26 0.05646 0.02376 0.01341
O27 -0.07557 0.05946 0.00456
O28 0.05155 -0.02001 0.01555
O29 -0.10385 0.12208 -0.06243
O30 0.11718 -0.07792 0.07758
O31 -0.11197 -0.12727 -0.07423
O32 0.12156 0.08697 0.08043
Cr1 -0.00745 0.00561 0.01459
Cr2 0.00745 -0.00560 -0.01459
Nb1 0.32079 -0.00064 -0.07387
Nb2 -0.31975 0.00387 0.07504
Nb3 0.31974 -0.00379 -0.07528
Nb4 -0.32081 0.00073 0.07413
Nb5 0.28415 -0.06975 -0.06178
Nb6 -0.28551 -0.06025 0.05188
Nb7 0.28552 0.06025 -0.05193
Nb8 -0.28414 0.06975 0.06183
Eu1 0.05339 -0.00006 0.02121
Eu2 -0.04861 -0.00698 -0.02555
Eu3 -0.05340 0.00004 -0.02121
Eu4 0.04695 -0.00956 0.02605
Eu5 -0.04715 0.00967 -0.02635
Eu6 0.04881 0.00710 0.02584

strain xz +2%
stress 0.1695 0.0985 -0.0367 0.0000 2.9130 0.0000
ε∞ 4.823851 4.513672 4.684905 0.000000 0.131747 0.000000
O1 0.04487 0.13104 -0.05819
O2 -0.04511 -0.13350 0.05819
O3 -0.04487 0.13104 0.05819
O4 0.04511 -0.13350 -0.05819
O5 0.11852 -0.18587 0.02449
O6 -0.11746 0.18549 -0.02132
O7 -0.11852 -0.18587 -0.02449
O8 0.11746 0.18549 0.02132
O9 -0.04512 0.13349 0.05819
O10 0.04485 -0.13117 -0.05811
O11 0.04512 0.13349 -0.05819
O12 -0.04485 -0.13117 0.05811
O13 -0.11853 0.18577 -0.02467
O14 0.11748 -0.18549 0.02151
O15 0.11853 0.18577 0.02467
O16 -0.11748 -0.18549 -0.02151
O17 0.05737 0.11946 -0.09083
O18 -0.06668 -0.14225 0.12808
O19 -0.05737 0.11946 0.09083
O20 0.06668 -0.14225 -0.12808
O21 0.12762 -0.14395 0.00526
O22 -0.09908 0.17142 -0.01945
O23 -0.12762 -0.14395 -0.00526
O24 0.09908 0.17142 0.01945
O25 -0.06668 0.14226 0.12808
O26 0.05743 -0.11955 -0.09083
O27 0.06668 0.14226 -0.12808
O28 -0.05743 -0.11955 0.09083
O29 -0.12761 0.14394 -0.00526
O30 0.09907 -0.17132 0.01957
O31 0.12761 0.14394 0.00526
O32 -0.09907 -0.17132 -0.01957
Cr1 0.00000 -0.14780 0.00000
Cr2 0.00000 0.14781 0.00000
Nb1 0.00157 -0.62564 0.00109
Nb2 0.00156 0.62574 0.00081
Nb3 -0.00157 -0.62564 -0.00109
Nb4 -0.00156 0.62574 -0.00081
Nb5 -0.02440 -0.51755 0.10352
Nb6 -0.02440 0.51755 0.10347
Nb7 0.02440 -0.51755 -0.10352
Nb8 0.02440 0.51755 -0.10347
Eu1 0.00000 -0.19229 0.00000
Eu2 -0.00077 0.17774 0.00888
Eu3 0.00000 0.19228 0.00000
Eu4 -0.00100 -0.17762 0.00857
Eu5 0.00077 0.17774 -0.00888
Eu6 0.00100 -0.17762 -0.00857

strain xz -2%
stress -0.4139 -0.2140 -0.2185 0.0000 -2.9182 0.0000
ε∞ 4.796239 4.512355 4.673647 0.000000 0.136541 0.000000
O1 -0.03791 -0.11557 0.05283
O2 0.03866 0.11845 -0.05311
O3 0.03791 -0.11557 -0.05283
O4 -0.03866 0.11845 0.05311
O5 -0.12431 0.19869 -0.02185
O6 0.12462 -0.19848 0.02006
O7 0.12431 0.19869 0.02185
O8 -0.12462 -0.19848 -0.02006
O9 0.03862 -0.11844 -0.05312
O10 -0.03790 0.11543 0.05292
O11 -0.03862 -0.11844 0.05312
O12 0.03790 0.11543 -0.05292
O13 0.12428 -0.19876 0.02169
O14 -0.12458 0.19850 -0.01990
O15 -0.12428 -0.19876 -0.02169
O16 0.12458 0.19850 0.01990
O17 -0.04510 -0.10550 0.08614
O18 0.05631 0.13321 -0.11277
O19 0.04510 -0.10550 -0.08614
O20 -0.05631 0.13321 0.11277
O21 -0.13061 0.15553 -0.01017
O22 0.10379 -0.18026 0.01570
O23 0.13061 0.15553 0.01017
O24 -0.10379 -0.18026 -0.01570
O25 0.05631 -0.13320 -0.11276
O26 -0.04504 0.10543 0.08614
O27 -0.05631 -0.13320 0.11276
O28 0.04504 0.10543 -0.08614
O29 0.13061 -0.15553 0.01017
O30 -0.10380 0.18033 -0.01560
O31 -0.13061 -0.15553 -0.01017
O32 0.10380 0.18033 0.01560
Cr1 0.00000 0.14197 0.00000
Cr2 0.00000 -0.14197 0.00000
Nb1 -0.00069 0.62081 0.00033
Nb2 -0.00067 -0.62075 0.00010
Nb3 0.00069 0.62081 -0.00033
Nb4 0.00067 -0.62075 -0.00010
Nb5 0.02826 0.51690 -0.10126
Nb6 0.02826 -0.51690 -0.10131
Nb7 -0.02826 0.51690 0.10126
Nb8 -0.02826 -0.51690 0.10131
Eu1 0.00000 0.18707 0.00000
Eu2 -0.00073 -0.16913 -0.00769
Eu3 0.00000 -0.18710 0.00000
Eu4 -0.00091 0.16925 -0.00796
Eu5 0.00073 -0.16913 0.00769
Eu6 0.00091 0.16925 0.00796

strain xy +2%
stress -0.1317 -0.1168 -0.0577 0.3944 -0.0198 2.9355
ε∞ 4.808620 4.512128 4.679215 0.007778 0.134090 -0.004986
O1 0.03270 -0.02373 0.10237
O2 -0.03055 0.02311 -0.10511
O3 0.03016 0.02435 0.10446
O4 -0.02835 -0.02324 -0.10681
O5 -0.17674 0.14710 -0.17380
O6 0.17696 -0.14482 0.17629
O7 -0.16148 -0.13069 -0.15592
O8 0.16035 0.12848 0.15686
O9 0.02839 0.02323 0.10680
O10 -0.03018 -0.02448 -0.10440
O11 0.03059 -0.02308 0.10514
O12 -0.03272 0.02360 -0.10248
O13 0.17677 -0.14720 0.17369
O14 -0.17693 0.14483 -0.17610
O15 0.16151 0.13065 0.15612
O16 -0.16037 -0.12846 -0.15703
O17 0.07753 -0.08670 0.06902
O18 -0.02218 -0.00809 -0.02705
O19 0.07159 0.08317 0.07044
O20 -0.02582 0.00459 -0.02038
O21 -0.03782 0.00158 -0.16449
O22 0.23959 -0.21592 0.14139
O23 -0.03449 -0.00023 -0.14611
O24 0.21372 0.19581 0.12376
O25 0.02580 -0.00459 0.02040
O26 -0.07155 -0.08325 -0.07043
O27 0.02216 0.00811 0.02706
O28 -0.07760 0.08661 -0.06901
O29 0.03779 -0.00156 0.16447
O30 -0.23961 0.21602 -0.14129
O31 0.03446 0.00021 0.14609
O32 -0.21374 -0.19574 -0.12388
Cr1 0.03381 0.00312 0.07379
Cr2 -0.03381 -0.00312 -0.07380
Nb1 -0.33737 0.01374 -0.46918
Nb2 0.33807 -0.01096 0.47025
Nb3 -0.33809 0.01100 -0.47052
Nb4 0.33735 -0.01362 0.46942
Nb5 -0.40822 -0.15245 -0.26878
Nb6 0.43382 -0.17080 0.26641
Nb7 -0.43380 0.17080 -0.26645
Nb8 0.40824 0.15245 0.26884
Eu1 0.04572 0.00238 0.07032
Eu2 -0.04399 -0.00957 -0.07312
Eu3 -0.04580 -0.00244 -0.07040
Eu4 0.04337 -0.00709 0.07221
Eu5 -0.04355 0.00722 -0.07250
Eu6 0.04421 0.00967 0.07342

strain xy -2%
stress -0.1317 -0.1168 -0.0576 -0.3944 -0.0197 -2.9356
ε∞ 4.808620 4.512127 4.679214 -0.007778 0.134090 0.004987
O1 -0.03016 0.02435 -0.10446
O2 0.02837 -0.02323 0.10681
O3 -0.03269 -0.02373 -0.10239
O4 0.03057 0.02311 0.10510
O5 0.16147 -0.13069 0.15593
O6 -0.16035 0.12848 -0.15686
O7 0.17675 0.14711 0.17381
O8 -0.17694 -0.14480 -0.17628
O9 -0.03056 -0.02309 -0.10515
O10 0.03272 0.02359 0.10249
O11 -0.02837 0.02325 -0.10681
O12 0.03019 -0.02448 0.10439
O13 -0.16147 0.13064 -0.15609
O14 0.16039 -0.12848 0.15704
O15 -0.17676 -0.14721 -0.17367
O16 0.17693 0.14482 0.17610
O17 -0.07159 0.08317 -0.07044
O18 0.02581 0.00460 0.02039
O19 -0.07755 -0.08670 -0.06900
O20 0.02217 -0.00809 0.02706
O21 0.03447 -0.00022 0.14610
O22 -0.21372 0.19580 -0.12376
O23 0.03780 0.00156 0.16447
O24 -0.23960 -0.21594 -0.14140
O25 -0.02217 0.00811 -0.02706
O26 0.07760 0.08661 0.06900
O27 -0.02582 -0.00458 -0.02039
O28 0.07153 -0.08326 0.07043
O29 -0.03448 0.00022 -0.14611
O30 0.21372 -0.19572 0.12387
O31 -0.03781 -0.00157 -0.16448
O32 0.23961 0.21602 0.14130
Cr1 -0.03381 0.00312 -0.07379
Cr2 0.03380 -0.00312 0.07379
Nb1 0.33806 0.01102 0.47051
Nb2 -0.33737 -0.01362 -0.46942
Nb3 0.33736 0.01374 0.46919
Nb4 -0.33807 -0.01097 -0.47024
Nb5 0.43381 0.17080 0.26646
Nb6 -0.40823 0.15245 -0.26883
Nb7 0.40822 -0.15245 0.26878
Nb8 -0.43381 -0.17081 -0.26641
Eu1 -0.04578 0.00237 -0.07035
Eu2 0.04352 0.00722 0.07252
Eu3 0.04575 -0.00244 0.07039
Eu4 -0.04424 0.00967 -0.07340
Eu5 0.04400 -0.00957 0.07310
Eu6 -0.04334 -0.00708 -0.07223
```

For the strain xx, ε∞ xx has the slope (4.846810 − 4.774789)/0.02 = 3.6010. The slope of the inverse is −ε∞⁻¹ (slope) ε∞⁻¹. Here and for the indices, ε∞ is the unstrained one of the permittivity's run, from a mesh of 4×4×1, whose xx, yy, zz, yz, xz and xy are 4.8116, 4.5191, 4.6891, 0.0000, 0.1324, 0.0000. With the light's pairs xx, yy, zz, yz, xz and xy as rows and the strains as columns, and averaged over the symmetry, p with the atoms held is:

```
-0.154   0.072   0.065   0.000  -0.030   0.000
 0.027  -0.078   0.031   0.000  -0.002   0.000
 0.039   0.021  -0.109   0.000  -0.013   0.000
 0.000   0.000   0.000   0.021   0.000  -0.019
-0.031   0.009   0.015   0.000   0.007   0.000
 0.000   0.000   0.000  -0.027   0.000   0.012
```

The strain's forces shift the atoms by the inverse of the force constants times those forces, and the Raman tensors turn the shifts into a further change of ε∞, 4π/V times their product. That adds:

```
 0.047   0.028   0.016   0.000   0.008   0.000
 0.103   0.159   0.073   0.000   0.031   0.000
 0.057   0.051   0.045   0.000  -0.001   0.000
 0.000   0.000   0.000  -0.016   0.000   0.006
 0.017  -0.007   0.002   0.000   0.024   0.000
 0.000   0.000   0.000   0.036   0.000   0.041
```

So the whole tensor is:

```
-0.107   0.100   0.082   0.000  -0.022   0.000
 0.130   0.081   0.104   0.000   0.029   0.000
 0.095   0.072  -0.063   0.000  -0.014   0.000
 0.000   0.000   0.000   0.005   0.000  -0.012
-0.014   0.002   0.017   0.000   0.030   0.000
 0.000   0.000   0.000   0.009   0.000   0.053
```

The strain xx was repeated from a mesh of 4×4×1, which returned these values of ε∞ for its two senses:

```
4.848708 4.514374 4.682096 0.000000 0.140237 0.000000
4.776663 4.525363 4.698062 0.000000 0.124696 0.000000
```

Its largest entry is p₂₁ = 0.130. The entries with the atoms held miss the crystal's symmetry by up to 0.0000, the tests of the frequencies move the ions' part by up to 0.0003, and an error of 1% in every Raman tensor, half of the largest change that the finer mesh made in a tensor's square, by up to 0.0012. That repeat moves its column by up to 0.0005. In quadrature, and rounded up, that is ±0.002. The cutoff and the size of the strains weren't tested.

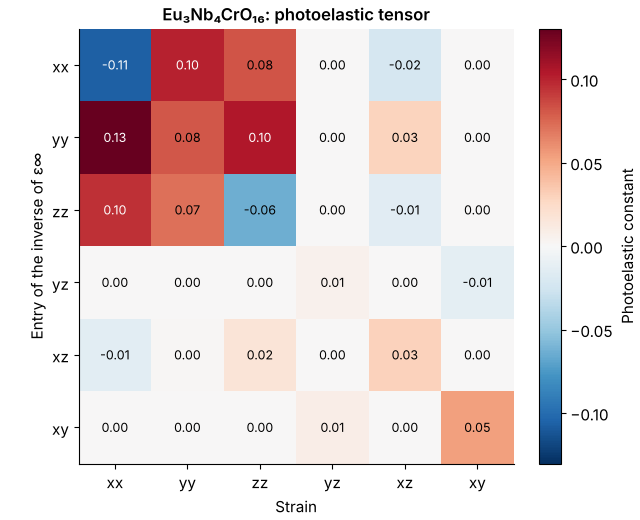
The photoelastic constants of polymorph S1 of Eu3Nb4CrO16, with the atoms free: the change of each entry of the inverse of ε∞ for each strain.

The same stresses and forces give the elastic constants in GPa, with the atoms free:

```
300.4  119.7  146.2    0.0   12.2    0.0
119.7  228.8  114.2    0.0   -3.0    0.0
146.2  114.2  323.9    0.0   12.4    0.0
  0.0    0.0    0.0   75.3    0.0   -6.5
 12.2   -3.0   12.4    0.0   78.8    0.0
  0.0    0.0    0.0   -6.5    0.0   73.5
```

Their inverse gives the strains for a pressure of 1 GPa as -0.1515, -0.2874, -0.1404, 0.0000, 0.0345, 0.0000%. Through p, ε∞ then changes by 0.00574, 0.01154 and 0.00588 along x, y and z, and over 2n that is 0.00131, 0.00271 and 0.00136 in the index for each GPa.

Sound bends light in proportion to n⁶p²/ρv³. The density ρ is 6497 kg/m³, and the speed v of a compression along each axis, taken as √(C/ρ) with that axis's own constant, is 6800, 5934 and 7060 m/s. With the light's polarisation as rows and the sound's direction as columns, the figures in 10⁻¹⁵ s³/kg are:

```
0.62  0.82  0.32
0.77  0.44  0.44
0.46  0.40  0.18
```

That leaves out the coupling to shear waves along an axis of low symmetry.

The error bars are numerical, and rounded up. They leave out the functional's own error, which is usually the larger, and all effects of temperature.

```
Our DFT code, r²SCAN+rVV10+U with spin, the stress and forces of a strained cell: 48 atoms (P2/c at rest), 7×6×2 k-points, 500 eV, 108 s (median of 12 runs) on one NVIDIA GB200 GPU
Our DFT code, HSE06 with spin, ε∞ of a strained cell: 48 atoms (P2/c at rest), 3×3×1 k-points, 500 eV, 6.5 min (median of 11 runs) on one NVIDIA GB200 GPU
Our DFT code, HSE06 with spin, ε∞ of a strained cell: 48 atoms (P2/c at rest), 3×3×1 k-points, 500 eV, 115.5 min on 16 CPU threads
Our DFT code, HSE06 with spin, ε∞ of a strained cell, from a finer mesh: 48 atoms (P2/c at rest), 4×4×1 k-points, 500 eV, 10.9 min (median of 2 runs) on one NVIDIA GB200 GPU
```
